# Absorption with the atoms in motion: Cs3ReS3F, polymorph S3

The nominal charges in Cs3ReS3F are Cs +1, Re +4, S -2 and F -1.

## Absorption with the atoms in motion, of Cs3ReS3F in polymorph S3

Structure: S3 (Cm), 16 atoms

Displacing a supercell's atoms lets light drive transitions that the static crystal forbids, by momentum or by symmetry, and it shifts and smears the allowed ones. So the independent-particle spectrum of the main supercell of 80 atoms, from the calculation of the gap against temperature, is compared at rest and as displaced for 300 K. Each is VASP's, in r²SCAN+rVV10 at the held density, on a 3×3×2 mesh of 9 distinct wave vectors, with Gaussians of 0.1 eV. It is used up to 4.72 eV, within which the empty bands cover every transition. The density comes from one wave vector and the mesh need not have the crystal's symmetry, so directions that should be alike can differ a little.

### At rest

The least gap on the mesh is 1.2966 eV. VASP printed these diagonal components:

```
  frequency dependent IMAGINARY DIELECTRIC FUNCTION (independent particle, no local field effects) density-density
     E(ev)      X         Y         Z
    0.500000    0.000000    0.000000    0.000000
    0.600000    0.000000    0.000000    0.000000
    0.700000    0.000000    0.000000    0.000000
    0.800000    0.000000    0.000000    0.000000
    0.900000    0.000000    0.000000    0.000000
    1.000000    0.000000    0.000000    0.000000
    1.100000    0.000000    0.000000    0.000000
    1.200000    0.000002    0.000038    0.000020
    1.300000    0.000339    0.005148    0.002639
    1.400000    0.013422    0.134118    0.060100
    1.500000    0.107303    0.989521    0.299421
    1.600000    0.227225    3.094461    0.453020
    1.700000    0.347539    4.934954    0.491471
    1.800000    0.450179    4.448523    0.579803
    1.900000    0.389081    4.115037    0.537080
    2.000000    0.261321    5.539325    0.323797
    2.100000    0.213545    7.298992    0.200110
    2.200000    0.177779    6.337902    0.147744
    2.300000    0.079202    3.944782    0.079868
    2.400000    0.015953    2.195022    0.023696
    2.500000    0.017927    0.689219    0.016207
    2.600000    0.066481    0.268312    0.079446
    2.700000    0.212466    0.312099    0.172811
    2.800000    0.949569    0.560636    0.415010
    2.900000    2.950322    0.864558    1.899259
    3.000000    7.074086    1.671013    6.624325
    3.100000   11.644821    3.166068   11.522709
    3.200000   12.229372    4.807019   10.394800
    3.300000    9.640677    5.581374    8.361878
    3.400000    5.087501    6.868739    7.603247
    3.500000    1.748836    5.402373    5.341344
    3.600000    1.069531    3.110697    2.908236
    3.700000    1.450971    2.036874    2.056365
    3.800000    1.648991    1.172601    1.681633
    3.900000    2.802285    0.674289    2.980126
    4.000000    4.987487    0.263346    4.907010
    4.100000    6.878229    0.159693    6.908675
    4.200000    6.599787    0.157194    7.109540
    4.300000    5.238658    0.141311    4.475910
    4.400000    3.598341    0.146938    2.964191
    4.500000    2.422398    0.203114    2.430273
    4.600000    1.904374    0.491488    2.204298
    4.700000    1.698432    1.364721    1.979347
```

### At 300 K, pattern 1, forward

The least gap on the mesh is 1.2404 eV. VASP printed these diagonal components:

```
  frequency dependent IMAGINARY DIELECTRIC FUNCTION (independent particle, no local field effects) density-density
     E(ev)      X         Y         Z
    0.500000    0.000000    0.000000    0.000000
    0.600000    0.000000    0.000000    0.000000
    0.700000    0.000000    0.000000    0.000000
    0.800000    0.000000    0.000000    0.000000
    0.900000    0.000000    0.000000    0.000000
    1.000000    0.000032    0.000010    0.000009
    1.100000    0.002214    0.000980    0.000761
    1.200000    0.029573    0.020778    0.012165
    1.300000    0.114600    0.156001    0.053832
    1.400000    0.218523    0.639665    0.122368
    1.500000    0.315948    1.795651    0.222738
    1.600000    0.365930    2.951871    0.313954
    1.700000    0.385371    3.871199    0.346223
    1.800000    0.396431    6.577297    0.333427
    1.900000    0.374768    8.035343    0.336339
    2.000000    0.361920    6.519302    0.309589
    2.100000    0.287903    5.033863    0.248735
    2.200000    0.185938    3.974150    0.175848
    2.300000    0.139358    2.888028    0.133833
    2.400000    0.128118    1.751216    0.148515
    2.500000    0.230532    0.678788    0.342876
    2.600000    0.576141    0.410900    0.955268
    2.700000    1.296211    0.611916    1.713832
    2.800000    2.956447    1.031809    3.245894
    2.900000    5.746179    1.892423    6.319464
    3.000000    7.226904    3.683560    8.238157
    3.100000    8.144640    4.937858    9.315701
    3.200000    8.283596    5.782637    8.253139
    3.300000    7.402176    5.895397    6.438289
    3.400000    5.471238    4.846188    4.898082
    3.500000    3.804105    3.318744    3.088800
    3.600000    2.541972    2.108677    2.060820
    3.700000    2.401010    1.162652    2.074976
    3.800000    3.268614    0.810194    3.498186
    3.900000    3.985224    0.660554    5.157466
    4.000000    4.826872    0.414057    5.196322
    4.100000    5.610047    0.304994    4.619054
    4.200000    5.802361    0.322212    4.194478
    4.300000    4.945149    0.382623    4.285632
    4.400000    3.931656    0.450042    3.672525
    4.500000    2.826691    0.731753    2.699763
    4.600000    2.174680    1.376132    2.191523
    4.700000    1.790007    1.363178    1.812847
```

### At 300 K, pattern 1, reversed

The least gap on the mesh is 1.0775 eV. VASP printed these diagonal components:

```
  frequency dependent IMAGINARY DIELECTRIC FUNCTION (independent particle, no local field effects) density-density
     E(ev)      X         Y         Z
    0.500000    0.000000    0.000000    0.000000
    0.600000    0.000000    0.000000    0.000000
    0.700000    0.000000    0.000000    0.000000
    0.800000    0.000000    0.000002    0.000001
    0.900000    0.000011    0.000230    0.000119
    1.000000    0.000493    0.006185    0.004043
    1.100000    0.007178    0.055375    0.048658
    1.200000    0.035680    0.256949    0.209218
    1.300000    0.086284    0.677359    0.417682
    1.400000    0.148001    1.593386    0.507200
    1.500000    0.204064    3.466722    0.512093
    1.600000    0.239614    3.836714    0.579985
    1.700000    0.268731    3.020803    0.589056
    1.800000    0.307801    2.691318    0.533635
    1.900000    0.322290    2.671275    0.451097
    2.000000    0.289197    3.863686    0.368838
    2.100000    0.228951    4.933799    0.284299
    2.200000    0.210478    4.147534    0.230345
    2.300000    0.219781    2.703940    0.234681
    2.400000    0.298142    2.270914    0.247086
    2.500000    0.699748    2.646674    0.368802
    2.600000    1.655508    2.851337    0.702978
    2.700000    3.030274    1.548717    1.345733
    2.800000    5.325852    1.278454    2.991029
    2.900000    7.364069    1.491055    5.879314
    3.000000    8.427580    1.932309    8.470445
    3.100000    9.147203    2.992519    8.808000
    3.200000    7.805502    4.411353    8.588357
    3.300000    4.659392    4.649694    7.043694
    3.400000    2.145823    4.363764    5.218161
    3.500000    1.379221    4.130640    3.985525
    3.600000    1.866056    3.732899    2.767876
    3.700000    2.778555    2.838434    2.608173
    3.800000    3.752017    2.270608    3.490767
    3.900000    4.260311    1.601135    4.624646
    4.000000    4.840525    0.887105    5.400277
    4.100000    4.755354    0.556351    5.982157
    4.200000    4.142776    0.485788    4.737067
    4.300000    3.299173    0.484601    3.150643
    4.400000    2.411451    0.644828    2.544868
    4.500000    2.132658    1.018534    2.313115
    4.600000    2.088017    1.450941    2.198323
    4.700000    1.721449    2.058935    2.034480
```

### At 300 K, pattern 2, forward

The least gap on the mesh is 1.0592 eV. VASP printed these diagonal components:

```
  frequency dependent IMAGINARY DIELECTRIC FUNCTION (independent particle, no local field effects) density-density
     E(ev)      X         Y         Z
    0.500000    0.000000    0.000000    0.000000
    0.600000    0.000000    0.000000    0.000000
    0.700000    0.000000    0.000000    0.000000
    0.800000    0.000000    0.000001    0.000004
    0.900000    0.000042    0.000120    0.000401
    1.000000    0.001008    0.003592    0.006308
    1.100000    0.006323    0.030340    0.021275
    1.200000    0.023884    0.136471    0.043704
    1.300000    0.070165    0.498586    0.121906
    1.400000    0.137938    1.329261    0.272853
    1.500000    0.175424    2.264672    0.438876
    1.600000    0.227416    3.552194    0.487222
    1.700000    0.270735    4.692213    0.473933
    1.800000    0.275498    3.865905    0.467531
    1.900000    0.269876    3.363499    0.418556
    2.000000    0.245361    4.598844    0.338242
    2.100000    0.202266    5.236345    0.287255
    2.200000    0.194052    3.383501    0.244820
    2.300000    0.181514    3.121672    0.237002
    2.400000    0.163597    3.273590    0.261033
    2.500000    0.294864    2.134167    0.322221
    2.600000    0.744183    0.794616    0.600833
    2.700000    1.470490    0.564645    1.004163
    2.800000    2.917535    0.889567    1.955632
    2.900000    4.736034    1.439629    4.406382
    3.000000    7.350425    2.637124    7.921025
    3.100000    9.359498    4.039221   10.318565
    3.200000    9.123706    4.754520    9.650941
    3.300000    7.188831    5.122810    7.571916
    3.400000    4.047612    3.687745    5.516639
    3.500000    2.071128    3.200693    3.507515
    3.600000    1.446367    3.355924    2.150088
    3.700000    1.786617    2.905334    2.178074
    3.800000    2.411366    1.919967    2.961317
    3.900000    3.907795    1.432068    3.869558
    4.000000    5.432417    0.958336    5.246099
    4.100000    5.970605    0.584753    7.093918
    4.200000    5.293121    0.394414    5.381511
    4.300000    4.297062    0.363133    3.243515
    4.400000    3.651336    0.457379    2.606304
    4.500000    2.765290    0.718987    2.366575
    4.600000    2.084472    1.181927    2.089325
    4.700000    1.749445    1.915009    1.727645
```

### At 300 K, pattern 2, reversed

The least gap on the mesh is 1.0405 eV. VASP printed these diagonal components:

```
  frequency dependent IMAGINARY DIELECTRIC FUNCTION (independent particle, no local field effects) density-density
     E(ev)      X         Y         Z
    0.500000    0.000000    0.000000    0.000000
    0.600000    0.000000    0.000000    0.000000
    0.700000    0.000000    0.000000    0.000000
    0.800000    0.000007    0.000035    0.000011
    0.900000    0.000438    0.002223    0.000688
    1.000000    0.006192    0.020831    0.007643
    1.100000    0.042054    0.044187    0.028950
    1.200000    0.125079    0.097692    0.088176
    1.300000    0.166396    0.379635    0.145189
    1.400000    0.242064    1.246472    0.247944
    1.500000    0.277558    2.948143    0.332952
    1.600000    0.274155    4.420521    0.311875
    1.700000    0.304984    5.214375    0.380247
    1.800000    0.344436    4.778744    0.417825
    1.900000    0.358140    4.851869    0.357730
    2.000000    0.317610    5.277751    0.267484
    2.100000    0.232896    4.850098    0.198040
    2.200000    0.175523    2.626277    0.170385
    2.300000    0.187081    1.558195    0.222539
    2.400000    0.335643    2.763885    0.328023
    2.500000    0.595035    2.410470    0.554432
    2.600000    0.990875    1.065592    1.077756
    2.700000    1.880511    0.742899    1.977829
    2.800000    4.290453    1.276175    4.023289
    2.900000    6.811804    2.661546    7.163597
    3.000000    8.486935    4.753655    9.187524
    3.100000    9.060316    5.354375    7.880808
    3.200000    7.924587    4.051993    6.431724
    3.300000    5.466670    3.360883    5.827871
    3.400000    3.682719    3.355690    5.451883
    3.500000    3.122129    3.395783    4.048518
    3.600000    2.383594    2.595395    2.610301
    3.700000    2.280159    1.959978    2.543743
    3.800000    3.405921    1.162894    3.101747
    3.900000    5.449577    0.702543    4.451435
    4.000000    6.105124    0.482873    5.475020
    4.100000    5.544958    0.474403    5.202198
    4.200000    4.352035    0.459042    4.509766
    4.300000    3.618323    0.440662    3.979226
    4.400000    3.155411    0.516857    3.237444
    4.500000    2.749033    0.767919    2.487228
    4.600000    2.124716    1.316947    2.000149
    4.700000    1.623274    2.153839    1.532376
```

### The onset and the weight

VASP's data file has the same curves more finely. Averaged over the three directions, over steps of 0.02 eV, and over each pair of arrangements, they are:

```
E (eV), at rest, pattern 1, pattern 2
0.84 0.0000 0.0000 0.0001
0.86 0.0000 0.0000 0.0002
0.88 0.0000 0.0000 0.0003
0.90 0.0000 0.0001 0.0007
0.92 0.0000 0.0001 0.0012
0.94 0.0000 0.0003 0.0022
0.96 0.0000 0.0006 0.0035
0.98 0.0000 0.0010 0.0053
1.00 0.0000 0.0018 0.0076
1.02 0.0000 0.0031 0.0105
1.04 0.0000 0.0051 0.0139
1.06 0.0000 0.0082 0.0180
1.08 0.0000 0.0128 0.0229
1.10 0.0000 0.0194 0.0289
1.12 0.0000 0.0283 0.0364
1.14 0.0000 0.0400 0.0457
1.16 0.0000 0.0549 0.0570
1.18 0.0000 0.0729 0.0703
1.20 0.0000 0.0943 0.0860
1.22 0.0001 0.1190 0.1045
1.24 0.0002 0.1471 0.1267
1.26 0.0005 0.1786 0.1540
1.28 0.0012 0.2133 0.1882
1.30 0.0028 0.2512 0.2309
1.32 0.0060 0.2929 0.2832
1.34 0.0122 0.3399 0.3451
1.36 0.0232 0.3946 0.4160
1.38 0.0414 0.4601 0.4946
1.40 0.0701 0.5391 0.5798
1.42 0.1124 0.6327 0.6705
1.44 0.1716 0.7394 0.7664
1.46 0.2499 0.8549 0.8665
1.48 0.3485 0.9727 0.9694
1.50 0.4665 1.0854 1.0728
1.52 0.6020 1.1856 1.1742
1.54 0.7521 1.2674 1.2718
1.56 0.9136 1.3270 1.3652
1.58 1.0836 1.3639 1.4559
1.60 1.2582 1.3804 1.5456
1.62 1.4317 1.3823 1.6348
1.64 1.5953 1.3778 1.7208
1.66 1.7382 1.3764 1.7972
1.68 1.8495 1.3866 1.8555
1.70 1.9221 1.4149 1.8874
1.72 1.9548 1.4642 1.8888
1.74 1.9524 1.5336 1.8611
1.76 1.9236 1.6186 1.8118
1.78 1.8784 1.7123 1.7517
1.80 1.8262 1.8061 1.6923
1.82 1.7744 1.8910 1.6428
1.84 1.7292 1.9592 1.6084
1.86 1.6958 2.0055 1.5909
1.88 1.6787 2.0285 1.5899
1.90 1.6818 2.0309 1.6041
1.92 1.7078 2.0191 1.6322
1.94 1.7582 2.0006 1.6727
1.96 1.8327 1.9815 1.7236
1.98 1.9289 1.9654 1.7815
2.00 2.0421 1.9521 1.8405
2.02 2.1651 1.9392 1.8924
2.04 2.2892 1.9233 1.9270
2.06 2.4048 1.9018 1.9336
2.08 2.5015 1.8729 1.9034
2.10 2.5683 1.8357 1.8320
2.12 2.5947 1.7888 1.7218
2.14 2.5724 1.7310 1.5817
2.16 2.4985 1.6609 1.4263
2.18 2.3772 1.5787 1.2720
2.20 2.2198 1.4871 1.1342
2.22 2.0416 1.3906 1.0241
2.24 1.8580 1.2949 0.9479
2.26 1.6810 1.2052 0.9069
2.28 1.5174 1.1246 0.8990
2.30 1.3688 1.0538 0.9194
2.32 1.2330 0.9918 0.9621
2.34 1.1063 0.9368 1.0195
2.36 0.9846 0.8876 1.0827
2.38 0.8646 0.8443 1.1416
2.40 0.7450 0.8079 1.1862
2.42 0.6264 0.7810 1.2080
2.44 0.5121 0.7667 1.2025
2.46 0.4068 0.7685 1.1701
2.48 0.3155 0.7889 1.1167
2.50 0.2424 0.8291 1.0519
2.52 0.1894 0.8874 0.9866
2.54 0.1557 0.9593 0.9311
2.56 0.1387 1.0383 0.8927
2.58 0.1343 1.1174 0.8754
2.60 0.1384 1.1916 0.8804
2.62 0.1480 1.2598 0.9076
2.64 0.1614 1.3252 0.9576
2.66 0.1788 1.3957 1.0327
2.68 0.2018 1.4813 1.1370
2.70 0.2332 1.5934 1.2759
2.72 0.2765 1.7422 1.4543
2.74 0.3357 1.9356 1.6745
2.76 0.4142 2.1782 1.9356
2.78 0.5157 2.4701 2.2329
2.80 0.6436 2.8072 2.5603
2.82 0.8023 3.1808 2.9124
2.84 0.9978 3.5786 3.2862
2.86 1.2392 3.9867 3.6814
2.88 1.5386 4.3913 4.0988
2.90 1.9101 4.7806 4.5375
2.92 2.3673 5.1464 4.9924
2.94 2.9200 5.4845 5.4531
2.96 3.5712 5.7936 5.9053
2.98 4.3132 6.0743 6.3327
3.00 5.1255 6.3282 6.7193
3.02 5.9737 6.5566 7.0515
3.04 6.8118 6.7607 7.3181
3.06 7.5874 6.9408 7.5114
3.08 8.2514 7.0958 7.6268
3.10 8.7674 7.2222 7.6642
3.12 9.1185 7.3136 7.6281
3.14 9.3084 7.3619 7.5284
3.16 9.3568 7.3591 7.3789
3.18 9.2912 7.2999 7.1946
3.20 9.1400 7.1842 6.9888
3.22 8.9282 7.0168 6.7697
3.24 8.6773 6.8066 6.5397
3.26 8.4058 6.5638 6.2963
3.28 8.1301 6.2974 6.0356
3.30 7.8622 6.0140 5.7554
3.32 7.6070 5.7178 5.4586
3.34 7.3604 5.4123 5.1529
3.36 7.1091 5.1018 4.8496
3.38 6.8342 4.7925 4.5599
3.40 6.5162 4.4915 4.2919
3.42 6.1413 4.2061 4.0485
3.44 5.7055 3.9417 3.8267
3.46 5.2166 3.7007 3.6200
3.48 4.6941 3.4828 3.4209
3.50 4.1658 3.2856 3.2244
3.52 3.6637 3.1053 3.0306
3.54 3.2176 2.9388 2.8449
3.56 2.8491 2.7840 2.6764
3.58 2.5674 2.6415 2.5346
3.60 2.3668 2.5144 2.4258
3.62 2.2291 2.4083 2.3508
3.64 2.1292 2.3301 2.3055
3.66 2.0421 2.2860 2.2826
3.68 1.9503 2.2801 2.2745
3.70 1.8476 2.3129 2.2762
3.72 1.7389 2.3807 2.2865
3.74 1.6368 2.4768 2.3081
3.76 1.5559 2.5924 2.3462
3.78 1.5089 2.7188 2.4070
3.80 1.5040 2.8482 2.4958
3.82 1.5450 2.9749 2.6151
3.84 1.6332 3.0945 2.7633
3.86 1.7673 3.2037 2.9344
3.88 1.9433 3.2996 3.1179
3.90 2.1537 3.3806 3.3014
3.92 2.3880 3.4458 3.4728
3.94 2.6346 3.4965 3.6239
3.96 2.8846 3.5356 3.7515
3.98 3.1346 3.5670 3.8582
4.00 3.3863 3.5940 3.9493
4.02 3.6440 3.6182 4.0291
4.04 3.9091 3.6386 4.0971
4.06 4.1754 3.6516 4.1464
4.08 4.4280 3.6526 4.1654
4.10 4.6452 3.6368 4.1420
4.12 4.8035 3.6011 4.0685
4.14 4.8844 3.5452 3.9457
4.16 4.8780 3.4706 3.7827
4.18 4.7858 3.3808 3.5947
4.20 4.6185 3.2804 3.3988
4.22 4.3934 3.1741 3.2102
4.24 4.1301 3.0661 3.0392
4.26 3.8476 2.9598 2.8907
4.28 3.5621 2.8571 2.7646
4.30 3.2865 2.7581 2.6579
4.32 3.0293 2.6615 2.5661
4.34 2.7954 2.5653 2.4847
4.36 2.5863 2.4686 2.4099
4.38 2.4011 2.3715 2.3391
4.40 2.2377 2.2762 2.2709
4.42 2.0937 2.1866 2.2051
4.44 1.9673 2.1067 2.1419
4.46 1.8574 2.0403 2.0822
4.48 1.7637 1.9896 2.0267
4.50 1.6863 1.9547 1.9762
4.52 1.6249 1.9338 1.9308
4.54 1.5794 1.9235 1.8904
4.56 1.5495 1.9196 1.8550
4.58 1.5347 1.9175 1.8246
4.60 1.5342 1.9129 1.8000
4.62 1.5470 1.9027 1.7823
4.64 1.5711 1.8853 1.7724
4.66 1.6038 1.8605 1.7704
4.68 1.6417 1.8301 1.7751
```

Each is summed from zero, a row standing for 0.01 eV on either side, and the table gives the photon energy by which the area reaches each value. Areas are used since the mesh leaves spikes in the curve itself.

| Area under ε₂ from zero (eV) | Reached at rest by (eV) | At 300 K, pattern 1 (eV) | At 300 K, pattern 2 (eV) | Shift (meV) |
| --- | --- | --- | --- | --- |
| 0.01 | 1.455 | 1.235 | 1.227 | −224 ± 4 |
| 0.03 | 1.510 | 1.327 | 1.330 | −182 ± 2 |
| 0.1 | 1.592 | 1.458 | 1.455 | −136 ± 1 |
| 0.3 | 1.714 | 1.623 | 1.616 | −94 ± 3 |
| 1 | 2.079 | 2.020 | 2.020 | −59 ± 1 |
| 3 | 3.115 | 3.000 | 3.012 | −109 ± 6 |

The area in each window, in eV, shows how the motion changes the absorption there.

| Window (eV) | At rest | At 300 K |
| --- | --- | --- |
| 0.5 to 1.0 | 0.0000 | 0.0002 ± 0.0001 |
| 1.0 to 1.5 | 0.0255 | 0.1414 ± 0.0011 |
| 1.5 to 2.0 | 0.7945 | 0.8201 ± 0.0002 |
| 2.0 to 2.5 | 0.8119 | 0.6561 ± 0.0010 |
| 2.5 to 3.0 | 0.5242 | 1.3420 ± 0.0456 |
| 3.0 to 3.5 | 3.7488 | 2.9894 ± 0.0004 |
| 3.5 to 4.0 | 1.1334 | 1.4193 ± 0.0219 |
| 4.0 to 4.5 | 1.7452 | 1.5115 ± 0.0369 |

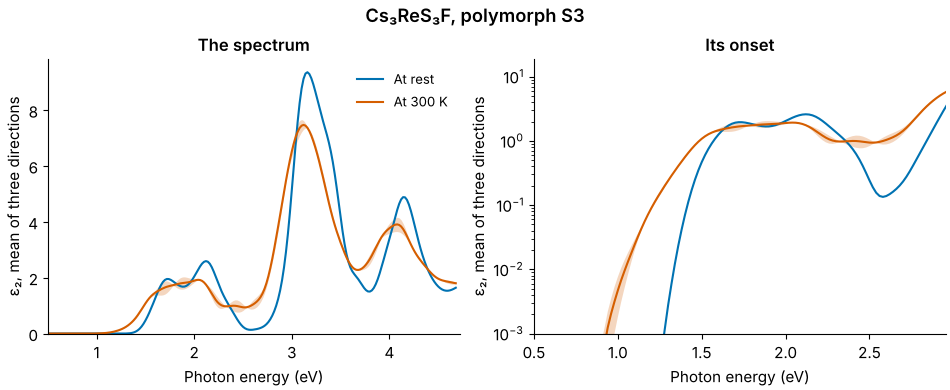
The imaginary part of the permittivity in a supercell of 80 atoms, at rest and displaced as at 300 K, on a linear and a logarithmic scale. The shading spans the two pairs of arrangements. Both curves have the same Gaussian smearing of 0.1 eV.

### Limits

The mesh's least gap at rest is 1.30 eV, against 1.26 eV at the wave vectors where the gap's shift is followed. A mesh this coarse can leave false peaks in either curve, and no finer one was tried.

The smallest areas can follow the smearing's tail and each arrangement's outermost levels, whose least gaps on the mesh are 1.24, 1.08, 1.06 and 1.04 eV. Those depend on the supercell's size, so these shifts aren't the gap's.

Electrons and holes don't interact, the gap is that of r²SCAN+rVV10, and spin–orbit coupling, thermal expansion and polar waves longer than the supercell are left out.

The bars are half the difference between two pairs of arrangements, and at least one in the last digit. They cover sampling alone, and two pairs can agree by chance.

The displacements are those of PET-MAD's harmonic phonons, and DFT's restoring work on them is 1.29 times the harmonic one.

### Wall time and hardware

VASP, r²SCAN+rVV10, self-consistent density and optical spectrum of a supercell of 80 atoms: 67 min of wall time in one run, on 60 virtual x86-64 CPUs of shared hosts, with one rank on each or on every other one
VASP, r²SCAN+rVV10, self-consistent density and optical spectrum of a supercell of 80 atoms: a median of 147.5 min of wall time each (54 to 231 over 4 runs, to the nearest minute), on 16 virtual x86-64 CPUs of shared hosts
